# Thermoelectric transport: PoPtO3, polymorph S1

The bands are VASP's, in r²SCAN, with a Hubbard U where the polymorph has one.

The nominal charges in PoPtO3 are Po +2, Pt +4 and O -2.

## Thermoelectric transport in PoPtO3 (S1)

The values are those of state S1, which stands for the polymorph. The bands, and any rates of scattering, are those of the calculation of the carriers.

### From the bands alone

The Seebeck coefficient S is the mean entropy that a carrier takes with it, over its charge. It depends on how the time between collisions changes with energy, and not on its size, so with few carriers, all of one kind, the bands nearly settle it. Rigid bands are filled to each doping. Two simple models show how much it hangs on the scattering: one time for all carriers, and a rate in proportion to the density of states, as sound waves give. σ/τ is the conductivity for each second of that one time. A mean S is tr(σS)/tr σ, in which each direction counts by its conductivity, so off-diagonal terms can put it outside the three entries shown. The second model's rate can turn the sign of S, which is that model's doing and no prediction. Where heat excites about as many carriers as the doping gives, electrons and holes cancel in S, which then hangs on the gap and on the ratio of their times.

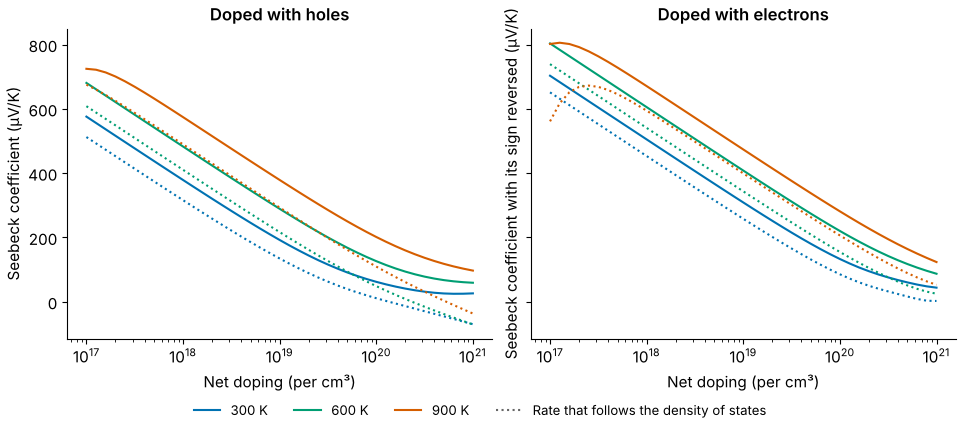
The Seebeck coefficient of PoPtO3 (S1) from its bands alone, for grains side by side. Solid lines give every carrier the same time between collisions, and dotted ones a rate of scattering in proportion to the density of states.

With holes, BoltzTraP2's sums give the following, with S in μV/K:

| T (K) | Net doping per cm³ | Fermi level into the band (eV) | S xx | S yy | S zz | Mean S | Mean S in the second model | σ/τ (S/(m s)) |
| --- | --- | --- | --- | --- | --- | --- | --- | --- |
| 300 | 10¹⁷ | −0.109 | +578 | +578 | +575 | +576 | +512 | 6.59×10¹⁵ |
| 300 | 3×10¹⁷ | −0.081 | +483 | +483 | +480 | +482 | +418 | 1.97×10¹⁶ |
| 300 | 10¹⁸ | −0.049 | +381 | +381 | +377 | +379 | +316 | 6.55×10¹⁶ |
| 300 | 3×10¹⁸ | −0.018 | +289 | +289 | +286 | +287 | +226 | 1.94×10¹⁷ |
| 300 | 10¹⁹ | +0.021 | +194 | +195 | +191 | +192 | +135 | 6.25×10¹⁷ |
| 300 | 3×10¹⁹ | +0.069 | +119 | +122 | +117 | +119 | +65 | 1.71×10¹⁸ |
| 300 | 10²⁰ | +0.149 | +60 | +69 | +59 | +62 | +11 | 4.49×10¹⁸ |
| 300 | 3×10²⁰ | +0.252 | +25 | +45 | +28 | +32 | −28 | 8.48×10¹⁸ |
| 300 | 10²¹ | +0.363 | +13 | +48 | +13 | +26 | −70 | 1.26×10¹⁹ |
| 600 | 10¹⁷ | −0.286 | +679 | +692 | +676 | +681 | +608 | 4.84×10¹⁵ |
| 600 | 3×10¹⁷ | −0.229 | +584 | +597 | +582 | +586 | +514 | 1.45×10¹⁶ |
| 600 | 10¹⁸ | −0.166 | +481 | +494 | +478 | +483 | +410 | 4.82×10¹⁶ |
| 600 | 3×10¹⁸ | −0.108 | +387 | +401 | +385 | +389 | +317 | 1.43×10¹⁷ |
| 600 | 10¹⁹ | −0.042 | +287 | +301 | +284 | +289 | +217 | 4.65×10¹⁷ |
| 600 | 3×10¹⁹ | +0.025 | +200 | +218 | +199 | +204 | +131 | 1.30×10¹⁸ |
| 600 | 10²⁰ | +0.112 | +120 | +145 | +119 | +126 | +49 | 3.50×10¹⁸ |
| 600 | 3×10²⁰ | +0.208 | +67 | +106 | +68 | +80 | −13 | 6.89×10¹⁸ |
| 600 | 10²¹ | +0.317 | +39 | +94 | +38 | +59 | −71 | 1.12×10¹⁹ |
| 900 | 10¹⁷ | −0.513 | +719 | +694 | +744 | +725 | +675 | 2.90×10¹⁵ |
| 900 | 3×10¹⁷ | −0.429 | +664 | +692 | +666 | +673 | +592 | 8.28×10¹⁵ |
| 900 | 10¹⁸ | −0.336 | +565 | +600 | +564 | +574 | +490 | 2.74×10¹⁶ |
| 900 | 3×10¹⁸ | −0.251 | +471 | +507 | +470 | +481 | +396 | 8.17×10¹⁶ |
| 900 | 10¹⁹ | −0.156 | +369 | +406 | +368 | +379 | +293 | 2.67×10¹⁷ |
| 900 | 3×10¹⁹ | −0.067 | +279 | +317 | +278 | +290 | +202 | 7.64×10¹⁷ |
| 900 | 10²⁰ | +0.036 | +189 | +232 | +189 | +202 | +109 | 2.19×10¹⁸ |
| 900 | 3×10²⁰ | +0.138 | +122 | +175 | +123 | +139 | +35 | 4.85×10¹⁸ |
| 900 | 10²¹ | +0.259 | +73 | +136 | +74 | +97 | −37 | 9.25×10¹⁸ |

With four different tenths of the k-points left out of the fit, the mean S at 300 K and 10¹⁹ holes per cm³ is +192.2, +192.2, +192.2 and +192.2.

With electrons, BoltzTraP2's sums give the following, with S in μV/K:

| T (K) | Net doping per cm³ | Fermi level into the band (eV) | S xx | S yy | S zz | Mean S | Mean S in the second model | σ/τ (S/(m s)) |
| --- | --- | --- | --- | --- | --- | --- | --- | --- |
| 300 | 10¹⁷ | −0.152 | −730 | −700 | −696 | −703 | −651 | 3.51×10¹⁵ |
| 300 | 3×10¹⁷ | −0.123 | −636 | −606 | −602 | −609 | −557 | 1.05×10¹⁶ |
| 300 | 10¹⁸ | −0.092 | −532 | −502 | −498 | −505 | −453 | 3.51×10¹⁶ |
| 300 | 3×10¹⁸ | −0.063 | −438 | −408 | −404 | −411 | −359 | 1.05×10¹⁷ |
| 300 | 10¹⁹ | −0.030 | −336 | −306 | −302 | −309 | −258 | 3.46×10¹⁷ |
| 300 | 3×10¹⁹ | +0.003 | −246 | −216 | −213 | −219 | −170 | 1.01×10¹⁸ |
| 300 | 10²⁰ | +0.050 | −156 | −129 | −128 | −133 | −86 | 3.07×10¹⁸ |
| 300 | 3×10²⁰ | +0.117 | −96 | −74 | −74 | −78 | −34 | 7.80×10¹⁸ |
| 300 | 10²¹ | +0.234 | −54 | −52 | +8 | −44 | −2 | 1.95×10¹⁹ |
| 600 | 10¹⁷ | −0.362 | −835 | −802 | −784 | −804 | −739 | 2.78×10¹⁵ |
| 600 | 3×10¹⁷ | −0.306 | −741 | −707 | −689 | −709 | −645 | 8.34×10¹⁵ |
| 600 | 10¹⁸ | −0.243 | −637 | −604 | −586 | −606 | −541 | 2.78×10¹⁶ |
| 600 | 3×10¹⁸ | −0.186 | −543 | −509 | −491 | −511 | −446 | 8.33×10¹⁶ |
| 600 | 10¹⁹ | −0.123 | −440 | −407 | −388 | −408 | −344 | 2.76×10¹⁷ |
| 600 | 3×10¹⁹ | −0.063 | −347 | −315 | −295 | −316 | −251 | 8.16×10¹⁷ |
| 600 | 10²⁰ | +0.009 | −250 | −220 | −197 | −220 | −155 | 2.59×10¹⁸ |
| 600 | 3×10²⁰ | +0.091 | −171 | −148 | −112 | −145 | −79 | 7.00×10¹⁸ |
| 600 | 10²¹ | +0.217 | −103 | −96 | −16 | −87 | −25 | 1.85×10¹⁹ |
| 900 | 10¹⁷ | −0.598 | −825 | −841 | −648 | −802 | −561 | 2.45×10¹⁵ |
| 900 | 3×10¹⁷ | −0.515 | −797 | −775 | −709 | −767 | −670 | 6.94×10¹⁵ |
| 900 | 10¹⁸ | −0.422 | −702 | −674 | −626 | −671 | −594 | 2.30×10¹⁶ |
| 900 | 3×10¹⁸ | −0.336 | −608 | −580 | −533 | −577 | −502 | 6.88×10¹⁶ |
| 900 | 10¹⁹ | −0.242 | −505 | −477 | −430 | −474 | −399 | 2.29×10¹⁷ |
| 900 | 3×10¹⁹ | −0.155 | −411 | −384 | −336 | −380 | −306 | 6.80×10¹⁷ |
| 900 | 10²⁰ | −0.055 | −311 | −285 | −234 | −281 | −206 | 2.20×10¹⁸ |
| 900 | 3×10²⁰ | +0.047 | −224 | −204 | −142 | −198 | −123 | 6.14×10¹⁸ |
| 900 | 10²¹ | +0.190 | −143 | −131 | −42 | −124 | −53 | 1.72×10¹⁹ |

With four different tenths of the k-points left out of the fit, the mean S at 300 K and 10¹⁹ electrons per cm³ is −309.1, −309.3, −309.0 and −308.9.

### With calculated scattering

The power factor S²σ needs the time between collisions, which the calculation of the mobility gave state by state. The figure of merit is zT = S²σT/(κₑ + κₗ), where κₑ is the heat that the carriers conduct and κₗ the lattice's. The means are for grains side by side, which is the most that a polycrystal can conduct. In their Seebeck coefficient each direction counts by its conductivity, whereas AMSET's printout, shown with the mobility, has the plain mean. By convention here, the highest power factor is sought only where the Seebeck coefficient is at least 100 μV/K in size, and the highest zT at any doping. L = κₑ/σT is the Lorenz number, which tends to π²k²/3e² in a metal. The lattice's conductivity is the polymorph's mean from its phonons in the learned potential, with that calculation's limits, which grow when it is hot: 5.2 W/(m K) at 300 K, 2.8 W/(m K) at 600 K and 2.0 W/(m K) at 900 K.

With holes at 300 K, the tensors that AMSET returned give:

| Holes per cm³ | σ (S/cm) | S (μV/K) | S²σ (μW/(cm K²)) | κₑ (W/(m K)) | L (10⁻⁸ V²/K²) | zT |
| --- | --- | --- | --- | --- | --- | --- |
| 3×10¹⁷ | 2.67 | +436 | 0.506 | 0.00116 | 1.45 | 0.0029 |
| 10¹⁸ | 8.44 | +336 | 0.952 | 0.00377 | 1.49 | 0.0055 |
| 3×10¹⁸ | 22.9 | +250 | 1.43 | 0.0108 | 1.57 | 0.0082 |
| 10¹⁹ | 62.4 | +168 | 1.76 | 0.0325 | 1.73 | 0.010 |
| 3×10¹⁹ | 147 | +109 | 1.77 | 0.0814 | 1.84 | 0.010 |
| 10²⁰ | 342 | +60 | 1.23 | 0.201 | 1.96 | 0.0068 |
| 3×10²⁰ | 574 | +28 | 0.435 | 0.344 | 2.00 | 0.0024 |

The power factor peaks, between those rows, at 1.82 μW/(cm K²), with 1.8×10¹⁹ holes per cm³ and S = +135 μV/K. The coarser mesh gives 1.87. The figure of merit peaks, between those rows, at 0.0104, with 1.7×10¹⁹ holes per cm³ and S = +138 μV/K. The coarser mesh gives 0.0107. The best row has zT = 1.76×10⁻⁴ W/(m K²) × 300 K / (0.0325 + 5.20) W/(m K) = 0.010.

With holes at 600 K, the tensors that AMSET returned give:

| Holes per cm³ | σ (S/cm) | S (μV/K) | S²σ (μW/(cm K²)) | κₑ (W/(m K)) | L (10⁻⁸ V²/K²) | zT |
| --- | --- | --- | --- | --- | --- | --- |
| 3×10¹⁷ | 0.689 | +562 | 0.218 | 5.84×10⁻⁴ | 1.41 | 0.0047 |
| 10¹⁸ | 2.27 | +459 | 0.478 | 0.00193 | 1.42 | 0.010 |
| 3×10¹⁸ | 6.63 | +367 | 0.892 | 0.00569 | 1.43 | 0.019 |
| 10¹⁹ | 20.6 | +269 | 1.50 | 0.0181 | 1.46 | 0.032 |
| 3×10¹⁹ | 53.7 | +188 | 1.90 | 0.0487 | 1.51 | 0.040 |
| 10²⁰ | 131 | +114 | 1.69 | 0.125 | 1.59 | 0.035 |
| 3×10²⁰ | 230 | +62 | 0.883 | 0.237 | 1.71 | 0.018 |

The power factor peaks, between those rows, at 1.93 μW/(cm K²), with 4.2×10¹⁹ holes per cm³ and S = +165 μV/K. The coarser mesh gives 1.96. The figure of merit peaks, between those rows, at 0.0408, with 4.0×10¹⁹ holes per cm³ and S = +169 μV/K. The coarser mesh gives 0.0414. The best row has zT = 1.90×10⁻⁴ W/(m K²) × 600 K / (0.0487 + 2.78) W/(m K) = 0.040.

With holes at 900 K, the tensors that AMSET returned give:

| Holes per cm³ | σ (S/cm) | S (μV/K) | S²σ (μW/(cm K²)) | κₑ (W/(m K)) | L (10⁻⁸ V²/K²) | zT |
| --- | --- | --- | --- | --- | --- | --- |
| 3×10¹⁷ | 0.221 | +651 | 0.0938 | 4.24×10⁻⁴ | 2.13 | 0.0042 |
| 10¹⁸ | 0.730 | +552 | 0.222 | 8.76×10⁻⁴ | 1.33 | 0.010 |
| 3×10¹⁸ | 2.16 | +459 | 0.455 | 0.00246 | 1.26 | 0.020 |
| 10¹⁹ | 6.96 | +357 | 0.889 | 0.00793 | 1.27 | 0.040 |
| 3×10¹⁹ | 19.3 | +269 | 1.39 | 0.0224 | 1.29 | 0.062 |
| 10²⁰ | 52.2 | +181 | 1.70 | 0.0633 | 1.35 | 0.074 |
| 3×10²⁰ | 106 | +115 | 1.40 | 0.140 | 1.46 | 0.059 |
| 10²¹ | 174 | +64 | 0.710 | 0.270 | 1.73 | 0.028 |

The power factor peaks, between those rows, at 1.70 μW/(cm K²), with 1.0×10²⁰ holes per cm³ and S = +180 μV/K. The coarser mesh gives 1.73. The figure of merit peaks, between those rows, at 0.0741, with 9.4×10¹⁹ holes per cm³ and S = +185 μV/K. The coarser mesh gives 0.0754. The best row has zT = 1.70×10⁻⁴ W/(m K²) × 900 K / (0.0633 + 2.01) W/(m K) = 0.074.

With electrons at 300 K, the tensors that AMSET returned give:

| Electrons per cm³ | σ (S/cm) | S (μV/K) | S²σ (μW/(cm K²)) | κₑ (W/(m K)) | L (10⁻⁸ V²/K²) | zT |
| --- | --- | --- | --- | --- | --- | --- |
| 3×10¹⁷ | 1.05 | −566 | 0.336 | 4.72×10⁻⁴ | 1.50 | 0.0019 |
| 10¹⁸ | 3.38 | −465 | 0.732 | 0.00155 | 1.53 | 0.0042 |
| 3×10¹⁸ | 9.65 | −374 | 1.35 | 0.00454 | 1.57 | 0.0078 |
| 10¹⁹ | 29.3 | −279 | 2.28 | 0.0146 | 1.66 | 0.013 |
| 3×10¹⁹ | 76.5 | −200 | 3.07 | 0.0414 | 1.80 | 0.018 |
| 10²⁰ | 213 | −130 | 3.61 | 0.124 | 1.94 | 0.020 |
| 3×10²⁰ | 558 | −78 | 3.44 | 0.331 | 1.98 | 0.019 |
| 10²¹ | 1330 | −39 | 1.99 | 0.853 | 2.14 | 0.0099 |

The power factor peaks, between those rows, at 3.67 μW/(cm K²), with 1.5×10²⁰ electrons per cm³ and S = −109 μV/K. The coarser mesh gives 3.70. The figure of merit peaks, between those rows, at 0.0205, with 1.3×10²⁰ electrons per cm³ and S = −116 μV/K. The coarser mesh gives 0.0206. The best row has zT = 3.61×10⁻⁴ W/(m K²) × 300 K / (0.124 + 5.20) W/(m K) = 0.020.

With electrons at 600 K, the tensors that AMSET returned give:

| Electrons per cm³ | σ (S/cm) | S (μV/K) | S²σ (μW/(cm K²)) | κₑ (W/(m K)) | L (10⁻⁸ V²/K²) | zT |
| --- | --- | --- | --- | --- | --- | --- |
| 3×10¹⁷ | 0.336 | −693 | 0.161 | 3.58×10⁻⁴ | 1.77 | 0.0035 |
| 10¹⁸ | 1.11 | −590 | 0.387 | 0.00118 | 1.77 | 0.0084 |
| 3×10¹⁸ | 3.29 | −497 | 0.813 | 0.00351 | 1.78 | 0.018 |
| 10¹⁹ | 10.7 | −396 | 1.68 | 0.0115 | 1.79 | 0.036 |
| 3×10¹⁹ | 30.7 | −307 | 2.90 | 0.0334 | 1.81 | 0.062 |
| 10²⁰ | 93.9 | −216 | 4.39 | 0.104 | 1.85 | 0.092 |
| 3×10²⁰ | 248 | −144 | 5.13 | 0.283 | 1.91 | 0.10 |
| 10²¹ | 634 | −83 | 4.41 | 0.784 | 2.06 | 0.074 |

The power factor peaks, between those rows, at 5.15 μW/(cm K²), with 3.4×10²⁰ electrons per cm³ and S = −137 μV/K. The coarser mesh gives 5.21. The figure of merit peaks, between those rows, at 0.101, with 2.4×10²⁰ electrons per cm³ and S = −157 μV/K. The coarser mesh gives 0.102. The best row has zT = 5.13×10⁻⁴ W/(m K²) × 600 K / (0.283 + 2.78) W/(m K) = 0.10.

With electrons at 900 K, the tensors that AMSET returned give:

| Electrons per cm³ | σ (S/cm) | S (μV/K) | S²σ (μW/(cm K²)) | κₑ (W/(m K)) | L (10⁻⁸ V²/K²) | zT |
| --- | --- | --- | --- | --- | --- | --- |
| 3×10¹⁷ | 0.175 | −762 | 0.102 | 4.46×10⁻⁴ | 2.83 | 0.0046 |
| 10¹⁸ | 0.579 | −664 | 0.255 | 9.48×10⁻⁴ | 1.82 | 0.011 |
| 3×10¹⁸ | 1.72 | −570 | 0.560 | 0.00268 | 1.73 | 0.025 |
| 10¹⁹ | 5.68 | −468 | 1.24 | 0.00879 | 1.72 | 0.055 |
| 3×10¹⁹ | 16.7 | −376 | 2.35 | 0.0259 | 1.72 | 0.10 |
| 10²⁰ | 52.9 | −278 | 4.09 | 0.0828 | 1.74 | 0.18 |
| 3×10²⁰ | 145 | −196 | 5.58 | 0.231 | 1.77 | 0.22 |
| 10²¹ | 394 | −122 | 5.84 | 0.651 | 1.84 | 0.20 |

The power factor peaks, between those rows, at 6.00 μW/(cm K²), with 6.7×10²⁰ electrons per cm³ and S = −145 μV/K. The coarser mesh gives 6.18. The figure of merit peaks, between those rows, at 0.228, with 4.2×10²⁰ electrons per cm³ and S = −175 μV/K. The coarser mesh gives 0.234. The best row has zT = 5.58×10⁻⁴ W/(m K²) × 900 K / (0.231 + 2.01) W/(m K) = 0.22.

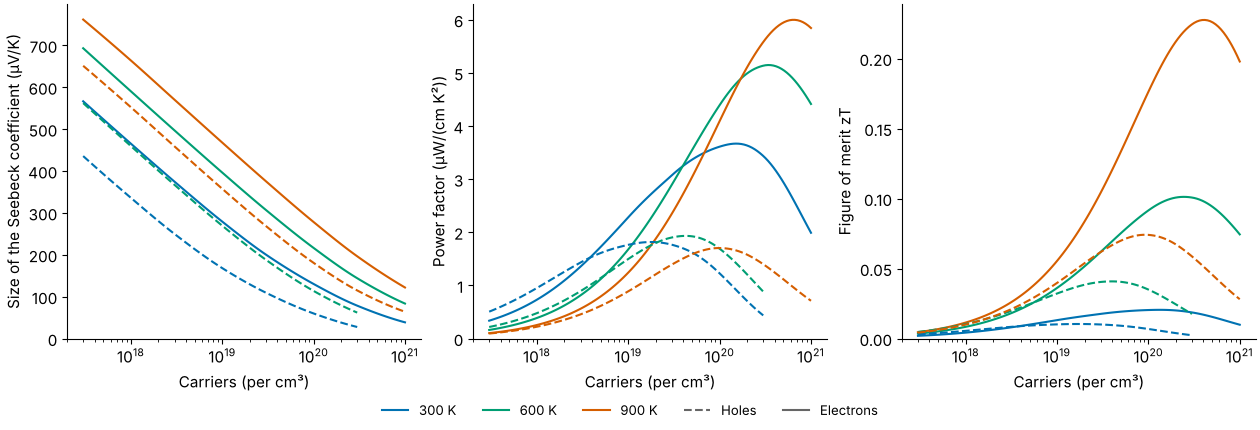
The Seebeck coefficient, power factor and figure of merit of PoPtO3 (S1) against doping, for grains side by side, with calculated scattering rates. Each curve ends at 10²¹ per cm³, or sooner where the Fermi level lies too deep in the band for these sums.

### Limits

The error bar on a Seebeck coefficient from the bands alone is its largest change when a tenth of the k-points is left out of the fit. An error bar on a value with calculated scattering is its change on a coarser mesh. That covers the sampling alone, and not the functional or the model. With spin–orbit coupling the gap is 0.73 eV, against 1.31 eV in the run that relaxed the cell. The permittivities, deformation potentials and orbitals' overlaps were calculated without the coupling, which no error bar covers. The error bar on zT also has that of the lattice's conductivity, 32% at 300 K and taken as the same share when hot, added in quadrature. A power factor is only as good as the mobility, whose limits it shares, and so is zT. The bands are taken as rigid, and as they are at 0 K. Whether the crystal can be doped so far, or survives these temperatures, isn't decided here.


A later run of AMSET, on a mesh fitted to the carriers' masses, replaces these mobilities, power factors and zT wherever it has
  values. It's printed at the end of the first output on this polymorph's mobility.